# Phonon polaritons: K2AgPb3AuO6, polymorph F3

The nominal charges in K2AgPb3AuO6 are K +1, Ag +1, Pb +2, Au +3 and O -2.

## Ordering F3-20 (P1)

It stands for 52% of the polymorph at 300 K. Its modes are its own, so what follows isn't averaged with other orderings.

The modes are from r²SCAN+rVV10, and the response to a field from r²SCAN, in our DFT code.

Light and a polar vibration of the same frequency mix into a phonon polariton. Its wave vector is k = 2πν√ε(ν), where ε(ν) is ε∞ plus each mode's S/(ν₀² − ν²). The strengths S follow from the Born charges and the modes, and are printed in the log of the infrared spectrum.

With ε∞ of 5.638, 5.274 and 4.797 along x, y and z, and without damping, these give the following. A dash marks a negative permittivity, at which no wave travels. Only the diagonal is used, which is approximate in a crystal of this low symmetry.

| cm⁻¹ | ε xx | ε yy | ε zz | k/2π along x, y, z's fields (cm⁻¹) |
| --- | --- | --- | --- | --- |
| 10.4 | 26.82 | 10.56 | 9.22 | 54 34 32 |
| 20.4 | 28.78 | 10.70 | 9.43 | 109 67 63 |
| 30.4 | 33.96 | 11.13 | 9.96 | 177 101 96 |
| 40.4 | 30.51 | 8.53 | 11.32 | 223 118 136 |
| 50.4 | 79.68 | 11.61 | 12.37 | 450 172 177 |
| 60.4 | 1.55 | 11.36 | 7.81 | 75 204 169 |
| 70.4 | 224.32 | 12.03 | 7.25 | 1054 244 190 |
| 80.4 | -10.31 | 7.42 | 7.36 | – 219 218 |
| 90.4 | 3.62 | 9.80 | 7.66 | 172 283 250 |
| 100.4 | 6.40 | 11.27 | 8.21 | 254 337 288 |
| 110.4 | 11.17 | 60.51 | 21.02 | 369 859 506 |
| 120.4 | 21.77 | 8.43 | 8.28 | 562 350 347 |
| 130.4 | 1.96 | 10.55 | 8.50 | 183 424 380 |
| 140.4 | 9.56 | 11.29 | 11.31 | 434 472 472 |
| 150.4 | 14.00 | 14.75 | 10.78 | 563 578 494 |
| 160.4 | 0.81 | 25.81 | 16.97 | 144 815 661 |
| 170.4 | 10.32 | 7.06 | 7.47 | 547 453 466 |
| 180.4 | 13.43 | 8.73 | 8.77 | 661 533 534 |
| 190.4 | 13.03 | 9.03 | 8.84 | 687 572 566 |
| 200.4 | 16.15 | 9.98 | 10.45 | 805 633 648 |
| 210.4 | 20.52 | 11.87 | 15.69 | 953 725 833 |
| 220.4 | 26.85 | 8.70 | 3.60 | 1142 650 418 |
| 230.4 | 4.81 | 10.21 | 7.97 | 505 736 650 |
| 240.4 | 18.20 | 10.87 | 9.73 | 1026 793 750 |
| 250.4 | 33.03 | 12.26 | 12.73 | 1439 877 893 |
| 260.4 | 166.61 | 19.70 | 40.95 | 3361 1156 1666 |
| 270.4 | -135.01 | 4.52 | -16.87 | – 575 – |
| 280.4 | -18.03 | 11.35 | 4.25 | – 945 578 |
| 290.4 | -8.70 | 13.45 | 7.15 | – 1065 777 |
| 300.4 | 0.01 | 14.56 | 8.84 | 24 1146 893 |
| 310.4 | 2.70 | 16.62 | 11.15 | 510 1266 1037 |
| 320.4 | 6.86 | 19.95 | 12.80 | 839 1431 1146 |
| 330.4 | 14.75 | 26.23 | 21.43 | 1269 1692 1529 |
| 340.4 | 223.55 | 109.26 | 254.16 | 5090 3558 5427 |
| 350.4 | -4.12 | 67.87 | 10.59 | – 2887 1141 |
| 360.4 | 5.85 | -101.29 | -30.49 | 872 – – |
| 370.4 | 22.49 | -56.32 | -20.93 | 1756 – – |
| 380.4 | -32.05 | -10.95 | -4.41 | – – – |
| 390.4 | -6.46 | -3.05 | 5.36 | – – 904 |
| 400.4 | -12.21 | -4.48 | -4.59 | – – – |
| 410.4 | -5.22 | 2.90 | 3.57 | – 699 775 |
| 420.4 | 1.04 | -2.24 | 3.09 | 428 – 739 |
| 430.4 | -1.86 | -0.84 | 0.46 | – – 293 |
| 440.4 | -0.77 | 1.14 | 1.41 | – 470 523 |
| 450.4 | 0.04 | 2.43 | 2.07 | 92 702 649 |
| 460.4 | 0.67 | 3.53 | 2.61 | 377 866 743 |
| 470.4 | 1.19 | 4.75 | 3.11 | 513 1025 829 |
| 480.4 | 1.64 | 6.34 | 3.71 | 616 1210 926 |
| 490.4 | 2.05 | 9.21 | 4.60 | 702 1488 1052 |
| 500.4 | 2.42 | 18.94 | 7.03 | 778 2178 1327 |
| 510.4 | 2.78 | -18.85 | -0.27 | 851 – – |
| 520.4 | 3.18 | -9.38 | 0.07 | 927 – 137 |
| 530.4 | 3.44 | -2.37 | 1.44 | 984 – 637 |
| 540.4 | 3.65 | -69.69 | -17.96 | 1033 – – |
| 550.4 | -7.35 | -0.16 | -10.55 | – – – |
| 560.4 | 5.45 | 1.50 | 3.02 | 1308 685 974 |
| 570.4 | 20.81 | 5.62 | 7.69 | 2602 1352 1582 |
| 580.4 | -0.45 | -1.20 | 1.10 | – – 608 |
| 590.4 | 1.31 | 0.96 | 2.34 | 677 579 903 |
| 600.4 | 2.22 | 1.64 | 2.74 | 895 768 993 |
| 610.4 | 2.67 | 2.04 | 2.97 | 997 872 1051 |
| 620.4 | 2.95 | 2.34 | 3.13 | 1066 948 1098 |
| 630.4 | 3.17 | 2.57 | 3.26 | 1122 1010 1138 |
| 640.4 | 3.34 | 2.76 | 3.36 | 1170 1064 1174 |
| 650.4 | 3.48 | 2.93 | 3.45 | 1212 1113 1208 |
| 660.4 | 3.60 | 3.07 | 3.53 | 1252 1157 1240 |
| 670.4 | 3.70 | 3.19 | 3.60 | 1290 1198 1271 |
| 680.4 | 3.79 | 3.31 | 3.66 | 1325 1237 1301 |
| 690.4 | 3.88 | 3.41 | 3.71 | 1359 1275 1330 |
| 700.4 | 3.95 | 3.50 | 3.76 | 1393 1310 1359 |
| 710.4 | 4.02 | 3.58 | 3.81 | 1425 1345 1386 |
| 720.4 | 4.09 | 3.66 | 3.85 | 1457 1378 1414 |
| 730.4 | 4.15 | 3.73 | 3.89 | 1488 1411 1440 |

Where some of the whole tensor's principal values are negative and others positive the crystal is hyperbolic, and guides light on cones. These are the ranges over which the number of negative values stays the same, leaving out those narrower than 3 cm⁻¹:

| From (cm⁻¹) | To (cm⁻¹) | Signs |
| --- | --- | --- |
| 57 | 62 | one principal value negative |
| 216 | 219 | one principal value negative |
| 269 | 284 | one principal value negative |
| 285 | 288 | one principal value negative |
| 289 | 295 | one principal value negative |
| 297 | 305 | one principal value negative |
| 305 | 318 | one principal value negative |
| 346 | 356 | one principal value negative |
| 357 | 370 | two negative |
| 376 | 382 | two negative |
| 385 | 394 | two negative |
| 394 | 397 | all three negative |
| 399 | 402 | all three negative |
| 402 | 405 | all three negative |
| 406 | 412 | two negative |
| 413 | 419 | two negative |
| 423 | 435 | two negative |
| 435 | 451 | one principal value negative |
| 507 | 513 | one principal value negative |
| 516 | 524 | one principal value negative |
| 524 | 536 | one principal value negative |
| 540 | 550 | one principal value negative |
| 551 | 559 | one principal value negative |

A flat face binds a surface polariton near where ε rises through −1, and a small sphere resonates where it rises through −2. Taking each axis as if it were isotropic, and leaving out crossings that lie within 1 cm⁻¹ of a mode with strength along that axis:

| Axis | ε = −1 (cm⁻¹) | ε = −2 (cm⁻¹) |
| --- | --- | --- |
| x | 126, 129, 229, 263, 268, 382, 392, 438 | 125, 129, 229, 263, 268, 299, 382, 391, 429 |
| y | 112, 342, 391, 430, 513, 533, 547, 581 | 112, 342, 391, 405, 427, 513, 531, 545 |
| z | 55, 218, 262, 274, 348, 371, 374, 386, 405, 418, 424, 510, 519, 526, 577 | 55, 218, 262, 274, 347, 374, 404, 416, 510, 519, 525 |

With a break of under 0.5 cm⁻¹ taken as none, the widest band in which ε is under −1 is 393.6–437.9 cm⁻¹ along x, 373.1–391.5 cm⁻¹ along y and 356.1–369.7 cm⁻¹ along z. Such a band can end within 1 cm⁻¹ of a mode, and so at a crossing that the table leaves out.

Along z the end at 369.7 cm⁻¹ is only a weak mode's break. With breaks of under 2 cm⁻¹ passed over, as a little damping would close them, the band goes on to 385.8 cm⁻¹.

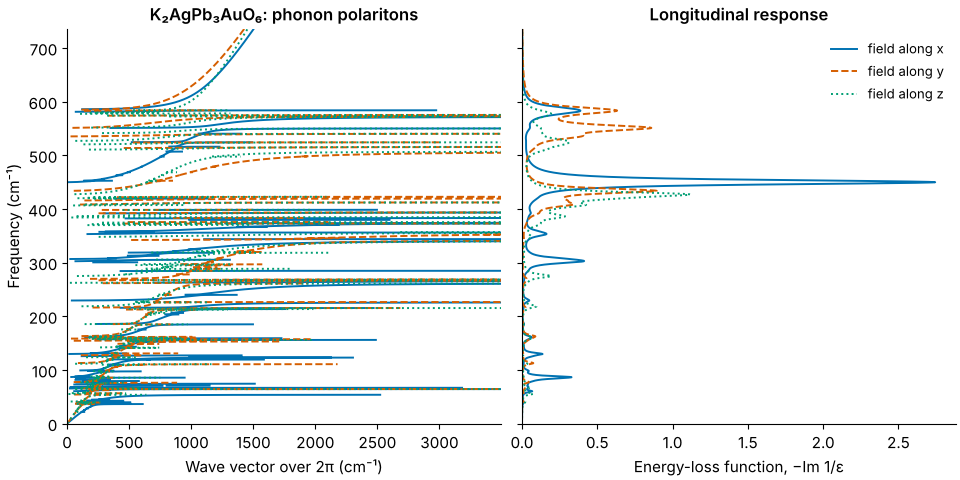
Left: the dispersion of light in ordering F3-20 (P1), without damping, for a field along each Cartesian axis. No wave travels where a curve is missing. Right: the energy-loss function with the assumed widths, which peaks at the longitudinal frequencies.

The widest ranges over which it is hyperbolic without a break, on a grid with steps of 0.12 cm⁻¹, are 341–385, 421–451 and 305–324 cm⁻¹.

## Ordering F3-1 (P-1)

It stands for 33% of the polymorph at 300 K. Its modes are its own, so what follows isn't averaged with other orderings.

The modes are from r²SCAN+rVV10, and the response to a field from r²SCAN, in our DFT code.

Light and a polar vibration of the same frequency mix into a phonon polariton. Its wave vector is k = 2πν√ε(ν), where ε(ν) is ε∞ plus each mode's S/(ν₀² − ν²). The strengths S follow from the Born charges and the modes, and are printed in the log of the infrared spectrum.

With ε∞ of 5.629, 4.605 and 5.461 along x, y and z, and without damping, these give the following. A dash marks a negative permittivity, at which no wave travels. Only the diagonal is used, which is approximate in a crystal of this low symmetry.

| cm⁻¹ | ε xx | ε yy | ε zz | k/2π along x, y, z's fields (cm⁻¹) |
| --- | --- | --- | --- | --- |
| 10.4 | 27.18 | 8.88 | 11.02 | 54 31 35 |
| 20.4 | 29.30 | 9.17 | 11.10 | 110 62 68 |
| 30.4 | 35.66 | 10.24 | 11.31 | 182 97 102 |
| 40.4 | 25.89 | 5.79 | 11.11 | 206 97 135 |
| 50.4 | 130.92 | 13.90 | 12.13 | 577 188 176 |
| 60.4 | 3.87 | 14.86 | 15.58 | 119 233 238 |
| 70.4 | -90.54 | 5.90 | 12.25 | – 171 246 |
| 80.4 | -2.48 | 7.42 | 8.61 | – 219 236 |
| 90.4 | 3.84 | 7.11 | 10.85 | 177 241 298 |
| 100.4 | 6.83 | 7.00 | 12.78 | 262 266 359 |
| 110.4 | -60.70 | -2.94 | -385.10 | – – – |
| 120.4 | 22.80 | 8.52 | 8.65 | 575 351 354 |
| 130.4 | 3.07 | 7.95 | 9.90 | 229 368 410 |
| 140.4 | 9.27 | 10.74 | 11.74 | 427 460 481 |
| 150.4 | 13.26 | 9.57 | 15.66 | 548 465 595 |
| 160.4 | -4.43 | -2.57 | -6.43 | – – – |
| 170.4 | 10.25 | 7.05 | 7.01 | 545 452 451 |
| 180.4 | 12.56 | 8.20 | 8.57 | 639 516 528 |
| 190.4 | 14.50 | 9.17 | 9.34 | 725 577 582 |
| 200.4 | 16.88 | 10.75 | 9.90 | 823 657 631 |
| 210.4 | 21.55 | 17.49 | 10.48 | 977 880 681 |
| 220.4 | 28.69 | 1.96 | 10.61 | 1180 309 718 |
| 230.4 | 6.11 | 7.15 | 11.08 | 569 616 767 |
| 240.4 | 20.57 | 9.58 | 11.60 | 1090 744 819 |
| 250.4 | 33.78 | 12.90 | 12.18 | 1455 899 874 |
| 260.4 | 88.34 | 26.26 | 12.96 | 2448 1334 937 |
| 270.4 | -77.50 | -13.39 | 13.17 | – – 981 |
| 280.4 | -18.29 | 1.15 | 14.28 | – 301 1060 |
| 290.4 | -19.38 | 4.25 | 14.23 | – 598 1096 |
| 300.4 | -1.55 | 6.67 | 16.88 | – 776 1234 |
| 310.4 | 2.96 | 8.83 | 19.09 | 534 922 1356 |
| 320.4 | 7.35 | 12.09 | 22.46 | 869 1114 1518 |
| 330.4 | 14.93 | 20.29 | 28.41 | 1277 1488 1761 |
| 340.4 | 170.09 | 237.97 | 44.07 | 4440 5251 2260 |
| 350.4 | -2.97 | -13.14 | 102.91 | – – 3555 |
| 360.4 | 3.01 | -3.25 | -100.12 | 626 – – |
| 370.4 | 22.12 | 2.02 | -21.76 | 1742 526 – |
| 380.4 | -46.67 | -2.57 | -21.96 | – – – |
| 390.4 | -3.68 | 7.93 | -7.83 | – 1099 – |
| 400.4 | -13.14 | -6.58 | -3.97 | – – – |
| 410.4 | -5.88 | -1.07 | 0.97 | – – 403 |
| 420.4 | -3.39 | -0.29 | -10.37 | – – – |
| 430.4 | -1.83 | 0.94 | -1.02 | – 417 – |
| 440.4 | -0.78 | 1.52 | 1.11 | – 544 463 |
| 450.4 | 0.02 | 1.94 | 2.59 | 57 628 725 |
| 460.4 | 0.65 | 2.27 | 3.94 | 371 693 914 |
| 470.4 | 1.17 | 2.54 | 5.43 | 510 749 1097 |
| 480.4 | 1.62 | 2.77 | 7.46 | 612 799 1312 |
| 490.4 | 2.02 | 2.99 | 11.12 | 698 848 1635 |
| 500.4 | 2.40 | 3.26 | 22.97 | 775 903 2398 |
| 510.4 | 2.64 | 2.64 | -72.51 | 830 829 – |
| 520.4 | 3.06 | 3.31 | -10.15 | 911 947 – |
| 530.4 | 3.46 | 3.54 | -3.81 | 986 998 – |
| 540.4 | 3.95 | 3.78 | -1.15 | 1074 1051 – |
| 550.4 | 4.74 | 4.14 | 0.64 | 1198 1120 442 |
| 560.4 | 6.77 | 5.05 | 2.85 | 1458 1260 945 |
| 570.4 | -207.41 | -89.56 | -147.03 | – – – |
| 580.4 | -0.31 | 1.94 | -1.20 | – 809 – |
| 590.4 | 1.59 | 2.79 | 0.44 | 745 985 391 |
| 600.4 | 2.30 | 3.10 | 1.17 | 910 1057 651 |
| 610.4 | 2.70 | 3.28 | 1.65 | 1002 1106 784 |
| 620.4 | 2.97 | 3.40 | 2.00 | 1069 1145 877 |
| 630.4 | 3.17 | 3.50 | 2.28 | 1123 1179 952 |
| 640.4 | 3.34 | 3.57 | 2.51 | 1170 1210 1015 |
| 650.4 | 3.47 | 3.64 | 2.71 | 1212 1240 1070 |
| 660.4 | 3.59 | 3.69 | 2.88 | 1251 1269 1120 |
| 670.4 | 3.69 | 3.74 | 3.03 | 1289 1296 1167 |
| 680.4 | 3.79 | 3.78 | 3.16 | 1324 1323 1210 |
| 690.4 | 3.87 | 3.82 | 3.28 | 1358 1349 1251 |
| 700.4 | 3.95 | 3.85 | 3.39 | 1391 1375 1290 |
| 710.4 | 4.02 | 3.88 | 3.49 | 1424 1400 1327 |
| 720.4 | 4.08 | 3.91 | 3.58 | 1455 1425 1363 |
| 730.4 | 4.14 | 3.94 | 3.66 | 1486 1450 1398 |
| 740.4 | 4.19 | 3.97 | 3.74 | 1516 1474 1432 |

Where some of the whole tensor's principal values are negative and others positive the crystal is hyperbolic, and guides light on cones. These are the ranges over which the number of negative values stays the same, leaving out those narrower than 3 cm⁻¹:

| From (cm⁻¹) | To (cm⁻¹) | Signs |
| --- | --- | --- |
| 52 | 61 | one principal value negative |
| 69 | 75 | one principal value negative |
| 76 | 82 | one principal value negative |
| 124 | 129 | one principal value negative |
| 156 | 165 | one principal value negative |
| 215 | 219 | one principal value negative |
| 226 | 229 | one principal value negative |
| 266 | 290 | one principal value negative |
| 290 | 324 | one principal value negative |
| 341 | 356 | one principal value negative |
| 356 | 373 | two negative |
| 373 | 377 | one principal value negative |
| 377 | 395 | two negative |
| 395 | 406 | all three negative |
| 406 | 418 | two negative |
| 418 | 434 | two negative |
| 434 | 451 | one principal value negative |
| 508 | 552 | one principal value negative |
| 570 | 597 | one principal value negative |

A flat face binds a surface polariton near where ε rises through −1, and a small sphere resonates where it rises through −2. Taking each axis as if it were isotropic, and leaving out crossings that lie within 1 cm⁻¹ of a mode with strength along that axis:

| Axis | ε = −1 (cm⁻¹) | ε = −2 (cm⁻¹) |
| --- | --- | --- |
| x | 39, 60, 74, 81, 85, 128, 161, 229, 301, 351, 358, 391, 438, 579 | 38, 59, 74, 81, 85, 128, 161, 229, 289, 300, 351, 358, 391, 429, 577 |
| y | 39, 53, 63, 161, 219, 277, 365, 381, 411, 419, 574 | 53, 63, 160, 218, 276, 363, 381, 407, 573 |
| z | 77, 113, 157, 161, 375, 407, 430, 541, 581 | 112, 157, 161, 375, 405, 428, 537, 578 |

With a break of under 0.5 cm⁻¹ taken as none, the widest band in which ε is under −1 is 395.0–438.0 cm⁻¹ along x, 341.1–364.6 cm⁻¹ along y and 508.3–541.1 cm⁻¹ along z. Such a band can end within 1 cm⁻¹ of a mode, and so at a crossing that the table leaves out.

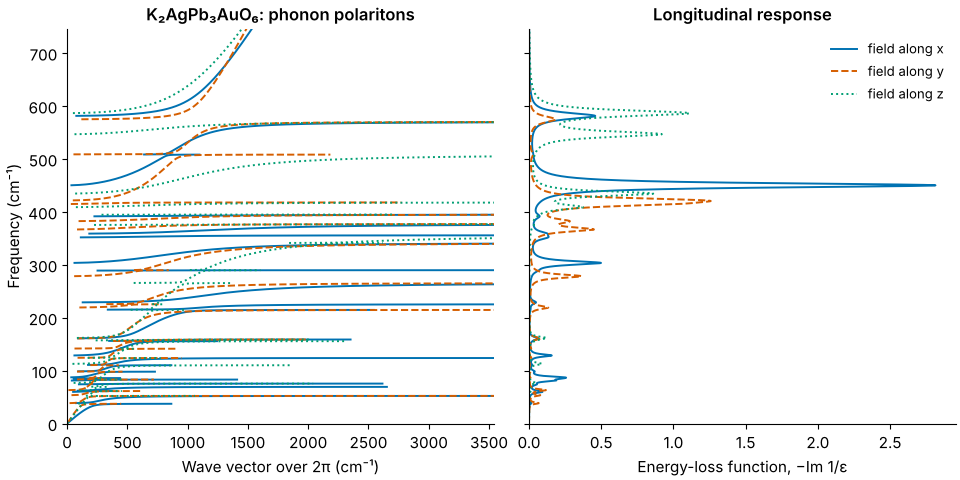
Left: the dispersion of light in ordering F3-1 (P-1), without damping, for a field along each Cartesian axis. No wave travels where a curve is missing. Right: the energy-loss function with the assumed widths, which peaks at the longitudinal frequencies.

The widest ranges over which it is hyperbolic without a break, on a grid with steps of 0.12 cm⁻¹, are 341–395, 508–552 and 290–324 cm⁻¹.

## Ordering F3-38 (P1)

It stands for 15% of the polymorph at 300 K. Its modes are its own, so what follows isn't averaged with other orderings.

The modes are from r²SCAN+rVV10, and the response to a field from r²SCAN, in our DFT code. The log of the vibrations tells of the occupations.

Light and a polar vibration of the same frequency mix into a phonon polariton. Its wave vector is k = 2πν√ε(ν), where ε(ν) is ε∞ plus each mode's S/(ν₀² − ν²). The strengths S follow from the Born charges and the modes, and are printed in the log of the infrared spectrum.

With ε∞ of 5.648, 5.278 and 4.801 along x, y and z, and without damping, these give the following. A dash marks a negative permittivity, at which no wave travels. Only the diagonal is used, which is approximate in a crystal of this low symmetry.

| cm⁻¹ | ε xx | ε yy | ε zz | k/2π along x, y, z's fields (cm⁻¹) |
| --- | --- | --- | --- | --- |
| 10.4 | 26.78 | 10.54 | 9.17 | 54 34 31 |
| 20.4 | 28.61 | 10.68 | 9.35 | 109 67 62 |
| 30.4 | 32.54 | 11.01 | 9.74 | 173 101 95 |
| 40.4 | 42.56 | 7.45 | 13.79 | 264 110 150 |
| 50.4 | 78.47 | 11.52 | 12.37 | 446 171 177 |
| 60.4 | 0.00 | 8.16 | 8.10 | 3 173 172 |
| 70.4 | 29.99 | 11.33 | 7.66 | 386 237 195 |
| 80.4 | -8.46 | 2.60 | 6.67 | – 130 208 |
| 90.4 | 3.72 | 9.64 | 7.80 | 174 281 253 |
| 100.4 | 6.71 | 11.01 | 8.60 | 260 333 294 |
| 110.4 | 11.82 | 20.05 | 12.05 | 379 494 383 |
| 120.4 | 26.57 | 8.21 | 7.86 | 621 345 337 |
| 130.4 | -7.21 | 7.96 | 8.45 | – 368 379 |
| 140.4 | 9.06 | 11.15 | 11.24 | 423 469 471 |
| 150.4 | 13.81 | 17.41 | 11.20 | 559 628 503 |
| 160.4 | 20.13 | 147.58 | 21.14 | 720 1949 738 |
| 170.4 | 10.21 | 7.10 | 7.40 | 544 454 464 |
| 180.4 | 13.01 | 8.62 | 8.70 | 651 530 532 |
| 190.4 | 16.15 | 9.57 | 9.84 | 765 589 597 |
| 200.4 | 6.20 | 8.78 | 7.98 | 499 594 566 |
| 210.4 | 18.22 | 11.19 | 14.42 | 898 704 799 |
| 220.4 | 25.64 | 8.71 | 3.78 | 1116 650 429 |
| 230.4 | 2.83 | 10.15 | 7.96 | 388 734 650 |
| 240.4 | 19.85 | 11.12 | 10.16 | 1071 802 766 |
| 250.4 | 42.20 | 12.73 | 15.44 | 1627 893 984 |
| 260.4 | 50.98 | 13.76 | 15.65 | 1859 966 1030 |
| 270.4 | -134.60 | 4.69 | -17.11 | – 585 – |
| 280.4 | -21.44 | 11.66 | 3.92 | – 957 555 |
| 290.4 | -7.28 | 14.91 | 8.22 | – 1121 833 |
| 300.4 | -1.85 | 14.98 | 7.97 | – 1163 848 |
| 310.4 | 3.20 | 16.67 | 13.14 | 555 1267 1125 |
| 320.4 | 7.72 | 19.90 | 13.76 | 890 1429 1189 |
| 330.4 | 14.87 | 26.55 | 21.00 | 1274 1703 1514 |
| 340.4 | 1628.53 | 712.17 | 1797.66 | 13737 9084 14433 |
| 350.4 | -2.91 | 64.39 | 12.34 | – 2812 1231 |
| 360.4 | 3.77 | -110.41 | -36.56 | 700 – – |
| 370.4 | 25.51 | -21.41 | -4.64 | 1871 – – |
| 380.4 | 13.45 | -4.35 | -3.95 | 1395 – – |
| 390.4 | -5.62 | -2.50 | 4.88 | – – 863 |
| 400.4 | -8.57 | -4.14 | -1.57 | – – – |
| 410.4 | -5.58 | 2.20 | 1.78 | – 609 548 |
| 420.4 | -3.59 | -25.09 | -4.57 | – – – |
| 430.4 | -1.81 | -0.74 | 0.51 | – – 309 |
| 440.4 | -0.73 | 1.15 | 1.43 | – 472 527 |
| 450.4 | -0.06 | 2.28 | 1.96 | – 680 630 |
| 460.4 | 0.69 | 3.48 | 2.62 | 383 859 745 |
| 470.4 | 1.26 | 4.64 | 3.20 | 527 1014 841 |
| 480.4 | 1.64 | 6.11 | 3.62 | 615 1188 914 |
| 490.4 | 2.05 | 8.55 | 4.45 | 703 1434 1035 |
| 500.4 | 2.43 | 15.02 | 6.30 | 780 1939 1256 |
| 510.4 | 2.76 | -1391.60 | -351.24 | 848 – – |
| 520.4 | 3.27 | -6.01 | 2.65 | 940 – 848 |
| 530.4 | 3.49 | -1.73 | 1.72 | 991 – 696 |
| 540.4 | 3.99 | -19.29 | -2.93 | 1079 – – |
| 550.4 | 5.24 | -0.97 | 2.95 | 1260 – 945 |
| 560.4 | 0.36 | 0.10 | 0.11 | 338 177 183 |
| 570.4 | 11.43 | 3.04 | 4.23 | 1928 994 1173 |
| 580.4 | 0.17 | -0.13 | 1.18 | 239 – 629 |
| 590.4 | 1.22 | 1.20 | 2.36 | 652 647 906 |
| 600.4 | 2.21 | 1.76 | 2.76 | 893 796 997 |
| 610.4 | 2.67 | 2.11 | 2.98 | 997 887 1054 |
| 620.4 | 2.96 | 2.38 | 3.14 | 1067 958 1099 |
| 630.4 | 3.17 | 2.60 | 3.27 | 1123 1017 1139 |
| 640.4 | 3.34 | 2.79 | 3.37 | 1171 1069 1175 |
| 650.4 | 3.48 | 2.95 | 3.46 | 1214 1117 1209 |
| 660.4 | 3.60 | 3.09 | 3.53 | 1254 1160 1241 |
| 670.4 | 3.71 | 3.21 | 3.60 | 1291 1201 1272 |
| 680.4 | 3.80 | 3.32 | 3.66 | 1327 1240 1302 |
| 690.4 | 3.89 | 3.42 | 3.72 | 1361 1277 1331 |
| 700.4 | 3.96 | 3.51 | 3.77 | 1394 1312 1359 |
| 710.4 | 4.03 | 3.59 | 3.81 | 1426 1347 1387 |
| 720.4 | 4.10 | 3.67 | 3.85 | 1458 1380 1414 |
| 730.4 | 4.16 | 3.74 | 3.89 | 1489 1412 1441 |

Where some of the whole tensor's principal values are negative and others positive the crystal is hyperbolic, and guides light on cones. These are the ranges over which the number of negative values stays the same, leaving out those narrower than 3 cm⁻¹:

| From (cm⁻¹) | To (cm⁻¹) | Signs |
| --- | --- | --- |
| 54 | 60 | one principal value negative |
| 159 | 163 | one principal value negative |
| 216 | 219 | one principal value negative |
| 226 | 230 | one principal value negative |
| 268 | 300 | one principal value negative |
| 302 | 312 | one principal value negative |
| 313 | 324 | one principal value negative |
| 340 | 356 | one principal value negative |
| 358 | 374 | two negative |
| 376 | 380 | two negative |
| 381 | 394 | two negative |
| 394 | 398 | all three negative |
| 404 | 407 | all three negative |
| 407 | 412 | two negative |
| 414 | 418 | two negative |
| 420 | 435 | two negative |
| 435 | 449 | one principal value negative |
| 510 | 522 | one principal value negative |
| 523 | 534 | one principal value negative |
| 540 | 558 | one principal value negative |
| 561 | 564 | one principal value negative |
| 573 | 577 | one principal value negative |
| 577 | 581 | two negative |
| 584 | 589 | one principal value negative |

A flat face binds a surface polariton near where ε rises through −1, and a small sphere resonates where it rises through −2. Taking each axis as if it were isotropic, and leaving out crossings that lie within 1 cm⁻¹ of a mode with strength along that axis:

| Axis | ε = −1 (cm⁻¹) | ε = −2 (cm⁻¹) |
| --- | --- | --- |
| x | 66, 69, 125, 131, 200, 230, 254, 351, 359, 391, 438, 560, 585 | 66, 69, 125, 131, 200, 230, 254, 351, 391, 402, 429, 560, 576 |
| y | 113, 162, 342, 391, 407, 429, 522, 532, 550, 575 | 113, 162, 342, 391, 405, 413, 427, 522, 530, 547, 574 |
| z | 55, 218, 275, 347, 373, 385, 401, 408, 416, 423, 516, 525, 560 | 55, 218, 274, 347, 372, 384, 400, 421, 515, 525, 560 |

With a break of under 0.5 cm⁻¹ taken as none, the widest band in which ε is under −1 is 403.4–437.6 cm⁻¹ along x, 356.9–380.7 cm⁻¹ along y and 356.9–372.6 cm⁻¹ along z. Such a band can end within 1 cm⁻¹ of a mode, and so at a crossing that the table leaves out.

Along z the end at 372.6 cm⁻¹ is only a weak mode's break. With breaks of under 2 cm⁻¹ passed over, as a little damping would close them, the band goes on to 385.2 cm⁻¹. For ordering F3-38 (P1), along y, 381 cm⁻¹ is only a weak mode's break; past breaks under 2 cm⁻¹ that band ends at 391 cm⁻¹.

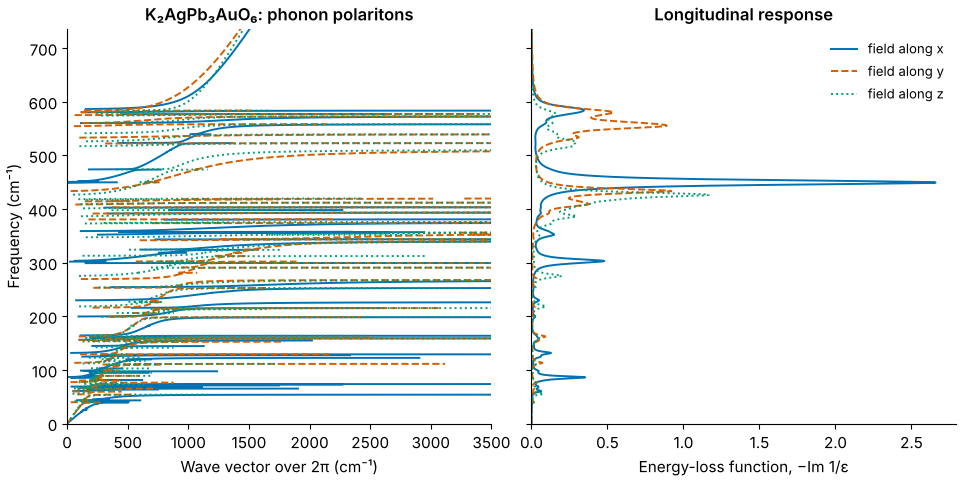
Left: the dispersion of light in ordering F3-38 (P1), without damping, for a field along each Cartesian axis. No wave travels where a curve is missing. Right: the energy-loss function with the assumed widths, which peaks at the longitudinal frequencies.

The widest ranges over which it is hyperbolic without a break, on a grid with steps of 0.12 cm⁻¹, are 268–312, 414–449 and 340–374 cm⁻¹.
